# Compression and biaxial strain: TaVAu2O6, polymorph F2

The nominal charges in TaVAu2O6 are Ta +5, V +5, Au +1 and O -2.

## Compression and biaxial strain of TaVAu2O6, polymorph F2

The elastic constants hold for small strains. These calculations go further, to see how the crystal stiffens under pressure, which of its bonds give way, and what it would cost to hold it to a substrate. They also follow its gap.

The values are for this polymorph's structure F2-1.

### The set-up

The settings and the unstrained structure are those of the elastic constants: VASP with plane waves up to 600 eV and r²SCAN+rVV10, in a cell of 20 atoms with a 5×5×3 k-mesh. There is no spin polarisation or spin–orbit coupling. Normal stresses first have the finite basis's offset taken off, which the strained cells put at 0.467 GPa, with tension positive, times the unstrained volume over the cell's own. The unstrained cell keeps a stress of -0.041 -0.037 -0.030 0.000 0.008 0.000 GPa, with tension positive and in the order xx, yy, zz, yz, xz, xy. All pressures, stresses and energies here are counted from the unstrained cell's. A gap is the least over the k-mesh and the two k-points at which an earlier k-mesh had its band edges, so an edge that moved elsewhere, or to another k-point that was equivalent before the strain, would be missed. The k-points are in the calculated cell's reciprocal vectors. A relaxation starts from a guess in the open learned potential PET-OMat, as far as that stays near the start, and DFT takes it to forces under 10 meV/Å, or 20 after eight points. One that doesn't get there may end by repeating its best geometry. For each point the listings have VASP's last cycle, its energy in eV and its stress, and then the largest force. The stress is in kbar, in the order xx, yy, zz, xy, yz, zx, and is positive in compression, so a tenth of the mean of the first three is a pressure in GPa. The unstrained cell's last point was:

```
DAV:   5    -0.439219499180E+03    0.22857E-07   -0.21623E-07  5792   0.781E-03
   1 F= -.43921950E+03 E0= -.43921950E+03  d E =-.754889E-48
  in kB      -4.26440    -4.30108    -4.36767     0.00000     0.00000    -0.08496
```

The levels, in eV, are:

```
on the mesh  k = -0.4000 0.0000 0.3333  highest filled 5.2827  lowest empty 6.2521
at an edge   k = -0.5000 0.0000 0.5000  highest filled 5.3884  lowest empty 6.2217
```

The gap is 6.2217 − 5.3884 = 0.8333 eV.

### Under pressure

At each pressure the cell and the atoms relax to the least enthalpy, E + PV. The cell keeps its atoms and whatever symmetry it has, so a transition that needs a larger or less symmetric one would not show. Space groups are those found within 0.01 Å.

At a target of -1.50 GPa the points were:

```
point 1
DAV:  14    -0.439194247499E+03   -0.43722E-06   -0.76382E-06  7928   0.223E-02
   1 F= -.43919425E+03 E0= -.43919425E+03  d E =-.416702E-25
  in kB     -17.17856   -17.16093   -18.21718     0.00000     0.00000     0.44126
  largest force 39.1 meV/Å
point 2
DAV:  10    -0.439195317556E+03    0.49604E-07   -0.15425E-06  7280   0.167E-02
   1 F= -.43919532E+03 E0= -.43919532E+03  d E =-.278684E-89
  in kB     -19.25950   -19.23704   -19.36472    -0.00000    -0.00000    -0.18958
  largest force 18.1 meV/Å
point 3
DAV:   7    -0.439194674573E+03    0.60725E-07   -0.93513E-06 12680   0.264E-02
   1 F= -.43919467E+03 E0= -.43919467E+03  d E =-.394042E-83
  in kB     -19.25321   -19.22874   -19.20211    -0.00000    -0.00000    -0.10562
  largest force 4.5 meV/Å
```

The last point's cell, positions and forces are:

```
  volume of cell :      271.65
      direct lattice vectors                 reciprocal lattice vectors
     1.157361525  0.000000000 -5.273229469    -0.000425675 -0.000000000 -0.189730537
     0.000000016 -5.800316390  0.000000004    -0.056297786 -0.172404389 -0.012356165
    -8.885719379  2.900158170  0.019935784    -0.112595573 -0.000000000 -0.024712329

 POSITION                                       TOTAL-FORCE (eV/Angst)
 -----------------------------------------------------------------------------------
     -6.21587     -1.43645     -2.20258         0.000856      0.000018      0.002459
     -5.74895     -0.00000     -5.21358        -0.000377     -0.000000     -0.000503
     -4.44286     -1.45008      0.00997        -0.000000      0.000000      0.000000
     -4.44286      1.45008      0.00997        -0.000000      0.000000      0.000000
     -3.88802     -0.00000     -2.40628         0.000133      0.000000      0.001593
     -3.84034     -2.90016     -2.84701        -0.000133     -0.000000     -0.001593
     -1.51248     -1.46371     -3.05071        -0.000856     -0.000018     -0.002459
     -1.51248     -4.33661     -3.05071        -0.000856      0.000018     -0.002459
     -6.21587      1.43645     -2.20258         0.000856     -0.000018      0.002459
     -5.83783     -2.90016     -4.58996        -0.001274     -0.000000      0.001135
     -1.97941     -2.90016     -0.03971         0.000377      0.000000      0.000503
     -1.89053     -0.00000     -0.66333         0.001274      0.000000     -0.001135
     -2.21605     -0.00000     -2.30085         0.003425      0.000000      0.002903
     -5.51231     -2.90016     -2.95244        -0.003425     -0.000000     -0.002903
     -2.38417     -2.90016     -4.39296        -0.002222     -0.000000      0.001437
     -5.34418     -0.00000     -0.86034         0.002222      0.000000     -0.001437
      0.00000     -2.90016      0.00000        -0.000000      0.000000      0.000000
      0.00000      0.00000      0.00000        -0.000000      0.000000      0.000000
      0.57868     -4.33363     -2.63661        -0.000000      0.000127     -0.000000
      0.57868     -1.46668     -2.63661         0.000000     -0.000127      0.000000
 -----------------------------------------------------------------------------------
    total drift:                               -0.000000      0.000000     -0.000000
```

The levels, in eV, are:

```
on the mesh  k = -0.4000 0.0000 0.3333  highest filled 5.0626  lowest empty 6.0348
at an edge   k = -0.5000 0.0000 0.5000  highest filled 5.1576  lowest empty 6.0001
```

The gap is 6.0001 − 5.1576 = 0.8425 eV.

At a target of 1.50 GPa the points were:

```
point 1
DAV:  14    -0.439200125852E+03   -0.57395E-06   -0.93663E-06 10176   0.225E-02
   1 F= -.43920013E+03 E0= -.43920013E+03  d E =-.456513E-11
  in kB       9.46551     9.10210     8.82532    -0.00000     0.00000    -1.00145
  largest force 30.1 meV/Å
point 2
DAV:  10    -0.439198236935E+03   -0.78318E-07   -0.21826E-06  7624   0.150E-02
   1 F= -.43919824E+03 E0= -.43919824E+03  d E =-.389268E-11
  in kB      10.75639    10.49675    10.26974    -0.00000     0.00000    -0.12010
  largest force 10.2 meV/Å
point 3
DAV:   9    -0.439197011065E+03   -0.16520E-06   -0.13153E-06  6756   0.168E-02
   1 F= -.43919701E+03 E0= -.43919701E+03  d E =-.525767E-91
  in kB      10.73277    10.73423    10.52009    -0.00000     0.00000    -0.01663
  largest force 4.5 meV/Å
```

The last point's cell, positions and forces are:

```
  volume of cell :      261.56
      direct lattice vectors                 reciprocal lattice vectors
     1.134471030 -0.000000000 -5.103185502     0.000352761  0.000000000 -0.195877615
     0.000000000 -5.775161128 -0.000000000    -0.056338732 -0.173155342 -0.012524463
    -8.871337469  2.887580564 -0.015976612    -0.112677463 -0.000000000 -0.025048926

 POSITION                                       TOTAL-FORCE (eV/Angst)
 -----------------------------------------------------------------------------------
     -6.21954     -1.42589     -2.17027         0.000765      0.000358     -0.000749
     -5.76525      0.00000     -4.99553         0.000961      0.000000      0.000063
     -4.43567     -1.44379     -0.00799         0.000000      0.000000      0.000000
     -4.43567      1.44379     -0.00799         0.000000     -0.000000      0.000000
     -3.89301     -0.00000     -2.38165        -0.000257     -0.000000     -0.002294
     -3.84386     -2.88758     -2.73752         0.000257      0.000000      0.002294
     -1.51733     -1.46169     -2.94889        -0.000765     -0.000358      0.000749
     -1.51733     -4.31347     -2.94889        -0.000765      0.000358      0.000749
     -6.21954      1.42589     -2.17027         0.000765     -0.000358     -0.000749
     -5.80984     -2.88758     -4.54521         0.002972     -0.000000     -0.001646
     -1.97162     -2.88758     -0.12363        -0.000961     -0.000000     -0.000063
     -1.92703      0.00000     -0.57395        -0.002972      0.000000      0.001646
     -2.22977     -0.00000     -2.21689         0.004409      0.000000      0.001022
     -5.50709     -2.88758     -2.90227        -0.004409     -0.000000     -0.001022
     -2.38030     -2.88758     -4.27230        -0.000509      0.000000      0.002919
     -5.35656      0.00000     -0.84686         0.000509     -0.000000     -0.002919
      0.00000     -2.88758     -0.00000         0.000000      0.000000      0.000000
      0.00000      0.00000     -0.00000         0.000000     -0.000000      0.000000
      0.56724     -4.31635     -2.55159        -0.000000      0.003427      0.000000
      0.56724     -1.45881     -2.55159         0.000000     -0.003427     -0.000000
 -----------------------------------------------------------------------------------
    total drift:                                0.000000     -0.000000     -0.000000
```

The levels, in eV, are:

```
on the mesh  k = -0.4000 0.0000 0.3333  highest filled 5.4828  lowest empty 6.4501
at an edge   k = -0.5000 0.0000 0.5000  highest filled 5.5987  lowest empty 6.4235
```

The gap is 6.4235 − 5.5987 = 0.8248 eV.

At a target of 4.00 GPa the points were:

```
point 1
DAV:  14    -0.439094713239E+03   -0.83052E-06   -0.85841E-06  9784   0.172E-02
   1 F= -.43909471E+03 E0= -.43909471E+03  d E =-.108016E-25
  in kB      32.41157    32.08328    31.46894     0.00000    -0.00000    -1.38850
  largest force 87.7 meV/Å
point 2
DAV:  10    -0.439086583154E+03   -0.22171E-06   -0.20592E-06  7256   0.163E-02
   1 F= -.43908658E+03 E0= -.43908658E+03  d E =-.431617E-20
  in kB      35.74096    35.27619    35.48303     0.00000    -0.00000    -0.10389
  largest force 16.5 meV/Å
point 3
DAV:   9    -0.439083199292E+03   -0.38941E-06   -0.13241E-06  7248   0.161E-02
   1 F= -.43908320E+03 E0= -.43908320E+03  d E =-.248999E-12
  in kB      35.89925    35.66521    35.52878     0.00000    -0.00000    -0.10247
  largest force 8.7 meV/Å
```

The last point's cell, positions and forces are:

```
  volume of cell :      254.95
      direct lattice vectors                 reciprocal lattice vectors
     1.118948678  0.000000000 -4.998768562     0.000866003 -0.000000000 -0.199855419
    -0.000000000 -5.755271265  0.000000000    -0.056421613 -0.173753756 -0.012629688
    -8.853265091  2.877635633 -0.038362484    -0.112843225 -0.000000000 -0.025259377

 POSITION                                       TOTAL-FORCE (eV/Angst)
 -----------------------------------------------------------------------------------
     -6.21518     -1.41822     -2.15135         0.000179     -0.001297     -0.002704
     -5.77034      0.00000     -4.86137         0.000947      0.000000     -0.000293
     -4.42663     -1.43882     -0.01918         0.000000     -0.000000      0.000000
     -4.42663      1.43882     -0.01918         0.000000     -0.000000      0.000000
     -3.89328      0.00000     -2.36796        -0.001817      0.000000     -0.000741
     -3.84104     -2.87764     -2.66917         0.001817     -0.000000      0.000741
     -1.51913     -1.45941     -2.88578        -0.000179      0.001297      0.002704
     -1.51913     -4.29586     -2.88578        -0.000179     -0.001297      0.002704
     -6.21518      1.41822     -2.15135         0.000179      0.001297     -0.002704
     -5.78673     -2.87764     -4.51810        -0.000513      0.000000     -0.000987
     -1.96397     -2.87764     -0.17576        -0.000947     -0.000000      0.000293
     -1.94758      0.00000     -0.51903         0.000513     -0.000000      0.000987
     -2.23679      0.00000     -2.16482        -0.002015      0.000000     -0.008470
     -5.49753     -2.87764     -2.87231         0.002015     -0.000000      0.008470
     -2.37533     -2.87764     -4.19841         0.002434      0.000000     -0.001290
     -5.35899      0.00000     -0.83872        -0.002434     -0.000000      0.001290
      0.00000     -2.87764      0.00000         0.000000     -0.000000      0.000000
      0.00000      0.00000      0.00000         0.000000     -0.000000      0.000000
      0.55947     -4.30196     -2.49938        -0.000000     -0.001988      0.000000
      0.55947     -1.45332     -2.49938        -0.000000      0.001988     -0.000000
 -----------------------------------------------------------------------------------
    total drift:                                0.000000     -0.000000     -0.000000
```

The levels, in eV, are:

```
on the mesh  k = -0.4000 0.0000 0.3333  highest filled 5.7816  lowest empty 6.7435
at an edge   k = -0.5000 0.0000 0.5000  highest filled 5.9146  lowest empty 6.7248
```

The gap is 6.7248 − 5.9146 = 0.8102 eV.

At a target of 7.00 GPa the points were:

```
point 1
DAV:  15    -0.438880633673E+03   -0.22567E-06   -0.31353E-06  7296   0.156E-02
   1 F= -.43888063E+03 E0= -.43888063E+03  d E =-.530996E-50
  in kB      60.40378    59.42719    59.24492    -0.00000     0.00000    -1.73861
  largest force 135.0 meV/Å
point 2
DAV:  10    -0.438867249022E+03   -0.11585E-06   -0.42677E-06  8424   0.215E-02
   1 F= -.43886725E+03 E0= -.43886725E+03  d E =-.223737E-25
  in kB      65.38077    64.95472    65.36199     0.00000     0.00000     0.20812
  largest force 34.5 meV/Å
point 3
DAV:  10    -0.438858573890E+03   -0.33041E-06   -0.12741E-06  7288   0.146E-02
   1 F= -.43885857E+03 E0= -.43885857E+03  d E =-.241562E-19
  in kB      66.33239    65.89046    65.75371    -0.00000     0.00000    -0.04643
  largest force 12.1 meV/Å
point 4
DAV:   8    -0.438860884619E+03    0.34382E-06   -0.30854E-06  8072   0.210E-02
   1 F= -.43886088E+03 E0= -.43886088E+03  d E =-.178627E-17
  in kB      65.35273    65.41804    65.34390    -0.00000     0.00000    -0.08752
  largest force 4.5 meV/Å
```

The last point's cell, positions and forces are:

```
  volume of cell :      248.48
      direct lattice vectors                 reciprocal lattice vectors
     1.103863266 -0.000000000 -4.902373558     0.001363750  0.000000000 -0.203675749
     0.000000000 -5.731517497 -0.000000000    -0.056539155 -0.174473863 -0.012730873
    -8.830116066  2.865758749 -0.059123719    -0.113078311  0.000000000 -0.025461747

 POSITION                                       TOTAL-FORCE (eV/Angst)
 -----------------------------------------------------------------------------------
     -6.20695     -1.41064     -2.13236         0.000805     -0.000069     -0.001035
     -5.77180     -0.00000     -4.73446         0.000442     -0.000000     -0.000547
     -4.41506     -1.43288     -0.02956        -0.000000      0.000000      0.000000
     -4.41506      1.43288     -0.02956        -0.000000     -0.000000      0.000000
     -3.89391     -0.00000     -2.35614         0.000349      0.000000      0.002719
     -3.83234     -2.86576     -2.60535        -0.000349     -0.000000     -0.002719
     -1.51930     -1.45511     -2.82914        -0.000805      0.000069      0.001035
     -1.51930     -4.27640     -2.82914        -0.000805     -0.000069      0.001035
     -6.20695      1.41064     -2.13236         0.000805      0.000069     -0.001035
     -5.76209     -2.86576     -4.49030        -0.000172     -0.000000     -0.001311
     -1.95445     -2.86576     -0.22704        -0.000442      0.000000      0.000547
     -1.96416     -0.00000     -0.47119         0.000172      0.000000      0.001311
     -2.24433     -0.00000     -2.11851         0.004282     -0.000000     -0.001240
     -5.48192     -2.86576     -2.84298        -0.004282      0.000000      0.001240
     -2.36711     -2.86576     -4.13161        -0.002949      0.000000      0.001275
     -5.35914     -0.00000     -0.82989         0.002949     -0.000000     -0.001275
      0.00000     -2.86576     -0.00000        -0.000000     -0.000000      0.000000
      0.00000      0.00000     -0.00000        -0.000000      0.000000      0.000000
      0.55193     -4.28524     -2.45119         0.000000     -0.001343     -0.000000
      0.55193     -1.44628     -2.45119         0.000000      0.001343      0.000000
 -----------------------------------------------------------------------------------
    total drift:                                0.000000     -0.000000      0.000000
```

The levels, in eV, are:

```
on the mesh  k = -0.4000 0.0000 0.3333  highest filled 6.0946  lowest empty 7.0476
at an edge   k = -0.5000 0.0000 0.5000  highest filled 6.2462  lowest empty 7.0368
```

The gap is 7.0368 − 6.2462 = 0.7906 eV.

At a target of 10.00 GPa the points were:

```
point 1
DAV:  14    -0.438596285365E+03   -0.43566E-06   -0.68777E-06  9088   0.210E-02
   1 F= -.43859629E+03 E0= -.43859629E+03  d E =-.698326E-46
  in kB      89.34182    87.30056    87.37508     0.00000    -0.00000    -2.23492
  largest force 185.9 meV/Å
point 2
DAV:  11    -0.438583860147E+03   -0.23345E-06   -0.28978E-06  7944   0.173E-02
   1 F= -.43858386E+03 E0= -.43858386E+03  d E =-.411794E-32
  in kB      94.95953    94.71428    95.40422    -0.00000    -0.00000     0.40286
  largest force 62.5 meV/Å
point 3
DAV:  10    -0.438569827339E+03   -0.68567E-06   -0.22932E-06  7728   0.175E-02
   1 F= -.43856983E+03 E0= -.43856983E+03  d E =-.835518E-33
  in kB      96.38462    95.73301    95.52831     0.00000    -0.00000    -0.06156
  largest force 14.7 meV/Å
point 4
DAV:   8    -0.438571522300E+03   -0.60816E-07   -0.40583E-06  9304   0.190E-02
   1 F= -.43857152E+03 E0= -.43857152E+03  d E =-.227819E-31
  in kB      95.28339    95.35220    95.25349     0.00000    -0.00000    -0.07924
  largest force 8.1 meV/Å
```

The last point's cell, positions and forces are:

```
  volume of cell :      243.03
      direct lattice vectors                 reciprocal lattice vectors
     1.090928055  0.000000000 -4.826070462     0.001774688 -0.000000000 -0.206806749
     0.000000000 -5.708070331  0.000000000    -0.056674607 -0.175190553 -0.012811234
    -8.805212674  2.854035166 -0.075560911    -0.113349215 -0.000000000 -0.025622469

 POSITION                                       TOTAL-FORCE (eV/Angst)
 -----------------------------------------------------------------------------------
     -6.19585     -1.40373     -2.11753         0.001891      0.000571     -0.000591
     -5.76956      0.00000     -4.63360         0.000451      0.000000     -0.000616
     -4.40261     -1.42702     -0.03778         0.000000      0.000000     -0.000000
     -4.40261      1.42702     -0.03778         0.000000      0.000000     -0.000000
     -3.89272      0.00000     -2.34717        -0.000614     -0.000000      0.003072
     -3.82157     -2.85404     -2.55446         0.000614      0.000000     -0.003072
     -1.51843     -1.45031     -2.78410        -0.001891     -0.000571      0.000591
     -1.51843     -4.25776     -2.78410        -0.001891      0.000571      0.000591
     -6.19585      1.40373     -2.11753         0.001891     -0.000571     -0.000591
     -5.73802     -2.85404     -4.46880        -0.000002      0.000000     -0.000863
     -1.94473     -2.85404     -0.26803        -0.000451     -0.000000      0.000616
     -1.97627      0.00000     -0.43283         0.000002     -0.000000      0.000863
     -2.24951      0.00000     -2.08102         0.007870      0.000000     -0.001822
     -5.46478     -2.85404     -2.82061        -0.007870     -0.000000      0.001822
     -2.35843     -2.85404     -4.07894        -0.004622     -0.000000      0.003967
     -5.35585      0.00000     -0.82269         0.004622      0.000000     -0.003967
      0.00000     -2.85404      0.00000         0.000000      0.000000     -0.000000
      0.00000      0.00000      0.00000         0.000000     -0.000000     -0.000000
      0.54546     -4.26862     -2.41304         0.000000     -0.000731      0.000000
      0.54546     -1.43945     -2.41304        -0.000000      0.000731     -0.000000
 -----------------------------------------------------------------------------------
    total drift:                                0.000000      0.000000     -0.000000
```

The levels, in eV, are:

```
on the mesh  k = -0.4000 0.0000 0.3333  highest filled 6.3760  lowest empty 7.3181
at an edge   k = -0.5000 0.0000 0.5000  highest filled 6.5448  lowest empty 7.3151
```

The gap is 7.3151 − 6.5448 = 0.7703 eV.

Together, the points are:

| pressure (GPa) | volume (Å³/atom) | energy (meV/atom) | a, b, c (Å) | space group | gap (eV) | Au–O (Å) | Ta–O (Å) | V–O (Å) |
| --- | --- | --- | --- | --- | --- | --- | --- | --- |
| -1.501 | 13.582 | 1.24 | 17.7715, 5.8003, 5.3987 | C2/m | 0.843 | 2.0617 | 2.0118 | 1.7306 |
| 0.000 | 13.312 | 0.00 | 17.7603, 5.7876, 5.3059 | C2/m | 0.833 | 2.0597 | 2.0060 | 1.7288 |
| 1.506 | 13.078 | 1.12 | 17.7427, 5.7752, 5.2278 | C2/m | 0.825 | 2.0576 | 2.0009 | 1.7271 |
| 4.022 | 12.747 | 6.81 | 17.7067, 5.7553, 5.1225 | C2/m | 0.810 | 2.0540 | 1.9935 | 1.7245 |
| 7.002 | 12.424 | 17.93 | 17.6606, 5.7315, 5.0251 | C2/m | 0.791 | 2.0496 | 1.9859 | 1.7215 |
| 10.005 | 12.152 | 32.40 | 17.6111, 5.7081, 4.9478 | C2/m | 0.770 | 2.0451 | 1.9791 | 1.7187 |

By 10.01 GPa the crystal's lengths have changed by -3.00% on average, and its mean bond lengths by -0.71% for Au–O, -1.34% for Ta–O and -0.58% for V–O. The columns of bonds follow the same pairs of atoms at every pressure, those that at rest are within 1.2 times an atom's nearest distance and under 1 Å longer than the sum of the covalent radii, or else under 1.1 times that sum, counting only a cation's distances to anions. No kind of bond shortens nearly as much as the cell, so the volume is lost largely by bending or from the spaces between the polyhedra.

The Birch–Murnaghan equation of third order is P = (3K/2)(x⁷ − x⁵)[1 + (3/4)(K′ − 4)(x² − 1)], with x = (V₀/V)^(1/3). With V₀ held at 13.312 Å³/atom, a fit to 6 points gives K = 79.7 ± 0.2 GPa and K′ = 7.11 ± 0.08, where the error bars are the standard errors of the fit. It returns the pressures -1.490 0.000 1.507 4.025 7.010 10.000 GPa, and misses none by more than 0.011. The same equation fitted to the energies, with V₀ free, gives V₀ = 13.317 Å³/atom, K = 79.6 GPa and K′ = 7.10. A single crystal under pressure has the same stress everywhere, so K should equal Reuss's bound from the elastic tensor, which is 79.8 GPa.

The parabola through the three points nearest to zero pressure gives the gap a slope of -5.9 ± 0.2 meV/GPa. Against the logarithm of the volume the slope, which is the gap's deformation potential, is +0.47 ± 0.02 eV. The error bar is the largest change as further points join the fit.

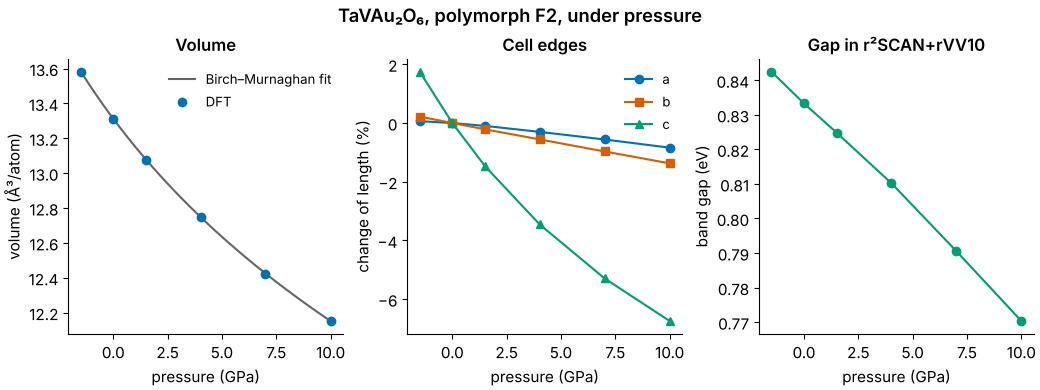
The volume of polymorph F2 against pressure (left), and the change in its cell's edges (middle) and its gap in DFT (right). That is the conventional C2/m cell of these runs, whose a, b and c at rest are 17.76, 5.79 and 5.31 Å. At 10.01 GPa the volume is 8.7% smaller than at rest.

### As a strained film

The (1 0 0) planes are the lattice's most widely spaced, with the normal (0.98, 0.00, 0.22), and are the one orientation tried for a film. That plane is stretched or squeezed equally in all directions, as a substrate would hold it, with a positive misfit for a stretch, while the atoms, the thickness and the tilt of the cell's third axis relax. The cell is bulk crystal, with no surface or interface.

At a misfit of -3.0% the points were:

```
point 1
DAV:  14    -0.438947580127E+03   -0.45416E-06   -0.94870E-06 10408   0.198E-02
   1 F= -.43894758E+03 E0= -.43894758E+03  d E =-.435266E-53
  in kB      -9.43056    62.17821    29.58388    -0.00000     0.00000   -10.93275
  largest force 201.5 meV/Å
point 2
DAV:  10    -0.438952068191E+03   -0.85417E-06   -0.51457E-06  8552   0.232E-02
   1 F= -.43895207E+03 E0= -.43895207E+03  d E =-.126750E-60
  in kB      -2.03594    69.46175    33.50060    -0.00000     0.00000    -8.32020
  largest force 37.8 meV/Å
point 3
DAV:   8    -0.438952320307E+03    0.60129E-06   -0.23276E-06  8272   0.185E-02
   1 F= -.43895232E+03 E0= -.43895232E+03  d E =-.399273E-67
  in kB      -2.44230    69.05908    33.42249    -0.00000     0.00000    -8.50226
  largest force 10.4 meV/Å
point 4
DAV:   7    -0.438952335378E+03   -0.33520E-06   -0.36634E-06  8840   0.185E-02
   1 F= -.43895234E+03 E0= -.43895234E+03  d E =-.372220E-65
  in kB      -2.52578    68.89077    33.22683    -0.00000     0.00000    -8.56372
  largest force 2.7 meV/Å
```

The last point's cell, positions and forces are:

```
  volume of cell :      254.76
      direct lattice vectors                 reciprocal lattice vectors
     1.097953834 -0.000000000 -5.028191787     0.002380772  0.000000000 -0.198358787
     0.000000000 -5.613970600 -0.000000000    -0.055401326 -0.178127046 -0.012097410
    -9.001463447  2.806985300 -0.108038716    -0.110802652  0.000000000 -0.024194820

 POSITION                                       TOTAL-FORCE (eV/Angst)
 -----------------------------------------------------------------------------------
     -6.33978     -1.38008     -2.21843         0.000684      0.000216     -0.000576
     -5.92678      0.00000     -4.95264        -0.000041     -0.000000     -0.000896
     -4.50073     -1.40349     -0.05402         0.000000     -0.000000      0.000000
     -4.50073      1.40349     -0.05402         0.000000     -0.000000      0.000000
     -3.95874     -0.00000     -2.37123        -0.001589      0.000000      0.002149
     -3.94477     -2.80699     -2.76500         0.001589     -0.000000     -0.002149
     -1.56373     -1.42690     -2.91780        -0.000684     -0.000216      0.000576
     -1.56373     -4.18707     -2.91780        -0.000684      0.000216      0.000576
     -6.33978      1.38008     -2.21843         0.000684     -0.000216     -0.000576
     -5.95114     -2.80699     -4.60621         0.000508     -0.000000     -0.000322
     -1.97673     -2.80699     -0.18359         0.000041      0.000000      0.000896
     -1.95237     -0.00000     -0.53002        -0.000508      0.000000      0.000322
     -2.30023     -0.00000     -2.16717         0.000217     -0.000000     -0.002490
     -5.60328     -2.80699     -2.96906        -0.000217      0.000000      0.002490
     -2.42740     -2.80699     -4.25280         0.001127     -0.000000     -0.000948
     -5.47610      0.00000     -0.88344        -0.001127      0.000000      0.000948
      0.00000     -2.80699     -0.00000         0.000000     -0.000000      0.000000
      0.00000      0.00000     -0.00000         0.000000     -0.000000      0.000000
      0.54898     -4.19860     -2.51410         0.000000     -0.001052     -0.000000
      0.54898     -1.41537     -2.51410         0.000000      0.001052      0.000000
 -----------------------------------------------------------------------------------
    total drift:                               -0.000000      0.000000     -0.000000
```

The levels, in eV, are:

```
on the mesh  k = -0.4000 0.0000 0.3333  highest filled 5.8486  lowest empty 6.5877
at an edge   k = -0.5000 0.0000 0.5000  highest filled 5.9587  lowest empty 6.5224
```

The gap is 6.5224 − 5.9587 = 0.5637 eV.

At a misfit of -1.5% the points were:

```
point 1
DAV:  14    -0.439153919261E+03   -0.81722E-06   -0.74324E-06  8240   0.168E-02
   1 F= -.43915392E+03 E0= -.43915392E+03  d E =-.246061E-24
  in kB      -6.55549    26.71088    10.87866     0.00000    -0.00000    -5.40519
  largest force 92.9 meV/Å
point 2
DAV:  10    -0.439155382733E+03   -0.38878E-06   -0.47443E-06  8272   0.199E-02
   1 F= -.43915538E+03 E0= -.43915538E+03  d E =-.239966E-85
  in kB      -3.11788    30.03683    12.54995     0.00000    -0.00000    -3.96648
  largest force 20.9 meV/Å
point 3
DAV:   7    -0.439155510810E+03   -0.20823E-06   -0.95947E-06 12704   0.347E-02
   1 F= -.43915551E+03 E0= -.43915551E+03  d E =-.613262E-71
  in kB      -3.36322    29.97629    12.70438     0.00000    -0.00000    -3.83831
  largest force 5.7 meV/Å
```

The last point's cell, positions and forces are:

```
  volume of cell :      260.50
      direct lattice vectors                 reciprocal lattice vectors
     1.122254337  0.000000000 -5.104344568     0.001149219 -0.000000000 -0.195658869
    -0.000000000 -5.700784600  0.000000000    -0.055851105 -0.175414451 -0.012279568
    -8.940828324  2.850392300 -0.052514736    -0.111702210 -0.000000000 -0.024559135

 POSITION                                       TOTAL-FORCE (eV/Angst)
 -----------------------------------------------------------------------------------
     -6.28031     -1.40488     -2.20014         0.001230     -0.001588      0.001546
     -5.84178      0.00000     -5.02026         0.000243     -0.000000      0.000336
     -4.47041     -1.42520     -0.02626        -0.000000      0.000000     -0.000000
     -4.47041      1.42520     -0.02626        -0.000000      0.000000     -0.000000
     -3.92428      0.00000     -2.37967        -0.001614      0.000000     -0.004565
     -3.89430     -2.85039     -2.77719         0.001614     -0.000000      0.004565
     -1.53826     -1.44551     -2.95672        -0.001230      0.001588     -0.001546
     -1.53826     -4.25527     -2.95672        -0.001230     -0.001588     -0.001546
     -6.28031      1.40488     -2.20014         0.001230      0.001588      0.001546
     -5.88654     -2.85039     -4.58428        -0.001310     -0.000000      0.000186
     -1.97679     -2.85039     -0.13659        -0.000243      0.000000     -0.000336
     -1.93203      0.00000     -0.57258         0.001310      0.000000     -0.000186
     -2.26093      0.00000     -2.21155         0.004394     -0.000000      0.003607
     -5.55765     -2.85039     -2.94531        -0.004394      0.000000     -0.003607
     -2.40365     -2.85039     -4.28990         0.000264     -0.000000      0.003426
     -5.41492      0.00000     -0.86696        -0.000264      0.000000     -0.003426
      0.00000     -2.85039      0.00000        -0.000000      0.000000     -0.000000
      0.00000      0.00000      0.00000        -0.000000      0.000000     -0.000000
      0.56113     -4.26172     -2.55217        -0.000000     -0.001087      0.000000
      0.56113     -1.43907     -2.55217        -0.000000      0.001087     -0.000000
 -----------------------------------------------------------------------------------
    total drift:                                0.000000     -0.000000     -0.000000
```

The levels, in eV, are:

```
on the mesh  k = -0.4000 0.0000 0.3333  highest filled 5.5628  lowest empty 6.4276
at an edge   k = -0.5000 0.0000 0.5000  highest filled 5.6709  lowest empty 6.3770
```

The gap is 6.3770 − 5.6709 = 0.7061 eV.

At a misfit of +1.5% the points were:

```
point 1
DAV:  14    -0.439163228026E+03   -0.22854E-06   -0.83741E-06  9760   0.254E-02
   1 F= -.43916323E+03 E0= -.43916323E+03  d E =-.435920E-24
  in kB      -1.75250   -31.17305   -16.40988     0.00000     0.00000     3.80499
  largest force 82.3 meV/Å
point 2
DAV:  10    -0.439164199811E+03    0.10501E-06   -0.21468E-06  7304   0.190E-02
   1 F= -.43916420E+03 E0= -.43916420E+03  d E =-.593607E-15
  in kB      -5.15064   -34.23078   -18.07212     0.00000     0.00000     2.86732
  largest force 18.2 meV/Å
point 3
DAV:   8    -0.439164234755E+03   -0.99262E-07   -0.16544E-06  7696   0.189E-02
   1 F= -.43916423E+03 E0= -.43916423E+03  d E =-.847917E-88
  in kB      -4.93956   -34.09840   -18.08917     0.00000     0.00000     2.89643
  largest force 9.7 meV/Å
```

The last point's cell, positions and forces are:

```
  volume of cell :      271.96
      direct lattice vectors                 reciprocal lattice vectors
     1.166583656 -0.000000000 -5.257592219    -0.001099707 -0.000000000 -0.190445143
     0.000000000 -5.874412600  0.000000000    -0.056782031 -0.170229786 -0.012599111
    -8.816899372  2.937206300  0.050912332    -0.113564061 -0.000000000 -0.025198222

 POSITION                                       TOTAL-FORCE (eV/Angst)
 -----------------------------------------------------------------------------------
     -6.15586     -1.45811     -2.17241        -0.000999     -0.000186      0.001493
     -5.67685     -0.00000     -5.17745        -0.000998      0.000000      0.000769
     -4.40845     -1.46860      0.02546        -0.000000     -0.000000      0.000000
     -4.40845      1.46860      0.02546        -0.000000     -0.000000      0.000000
     -3.85875     -0.00000     -2.40899        -0.001391     -0.000000      0.002014
     -3.79157     -2.93721     -2.79769         0.001391      0.000000     -0.002014
     -1.49446     -1.47910     -3.03427         0.000999      0.000186     -0.001493
     -1.49446     -4.39532     -3.03427         0.000999     -0.000186     -0.001493
     -6.15586      1.45811     -2.17241        -0.000999      0.000186      0.001493
     -5.76074     -2.93721     -4.55050        -0.002216     -0.000000      0.000662
     -1.97347     -2.93721     -0.02923         0.000998     -0.000000     -0.000769
     -1.88958      0.00000     -0.65618         0.002216     -0.000000     -0.000662
     -2.18749      0.00000     -2.29864        -0.008051      0.000000     -0.005484
     -5.46283     -2.93721     -2.90804         0.008051      0.000000      0.005484
     -2.36439     -2.93721     -4.36526         0.004442      0.000000     -0.005358
     -5.28592     -0.00000     -0.84142        -0.004442     -0.000000      0.005358
      0.00000     -2.93721      0.00000        -0.000000     -0.000000      0.000000
      0.00000      0.00000      0.00000        -0.000000     -0.000000      0.000000
      0.58329     -4.38854     -2.62880        -0.000000     -0.000075      0.000000
      0.58329     -1.48587     -2.62880         0.000000      0.000075      0.000000
 -----------------------------------------------------------------------------------
    total drift:                               -0.000000      0.000000     -0.000000
```

The levels, in eV, are:

```
on the mesh  k = -0.4000 0.0000 0.3333  highest filled 5.0085  lowest empty 6.0644
at an edge   k = -0.5000 0.0000 0.5000  highest filled 5.1103  lowest empty 6.0561
```

The gap is 6.0561 − 5.1103 = 0.9458 eV.

At a misfit of +3.0% the points were:

```
point 1
DAV:  15    -0.439002093855E+03   -0.19798E-07   -0.34804E-06  7488   0.196E-02
   1 F= -.43900209E+03 E0= -.43900209E+03  d E =-.159920E-16
  in kB       0.53622   -54.75604   -26.06503    -0.00000    -0.00000     7.18762
  largest force 143.6 meV/Å
point 2
DAV:  10    -0.439005437539E+03   -0.37558E-07   -0.66045E-06  8888   0.201E-02
   1 F= -.43900544E+03 E0= -.43900544E+03  d E =-.211584E-52
  in kB      -5.78086   -60.19847   -28.89845    -0.00000    -0.00000     5.17144
  largest force 38.0 meV/Å
point 3
DAV:   8    -0.439005700069E+03   -0.31674E-06   -0.53807E-06  9792   0.251E-02
   1 F= -.43900570E+03 E0= -.43900570E+03  d E =-.543412E-44
  in kB      -5.44569   -60.05385   -29.06225    -0.00000    -0.00000     5.28315
  largest force 16.9 meV/Å
point 4
DAV:   7    -0.439005720533E+03   -0.41760E-06   -0.26658E-06  8560   0.170E-02
   1 F= -.43900572E+03 E0= -.43900572E+03  d E =-.132098E-37
  in kB      -5.26267   -59.83357   -28.79929    -0.00000    -0.00000     5.38876
  largest force 4.2 meV/Å
```

The last point's cell, positions and forces are:

```
  volume of cell :      277.63
      direct lattice vectors                 reciprocal lattice vectors
     1.184743890  0.000000000 -5.335080050    -0.002074131  0.000000000 -0.187899208
    -0.000000000 -5.961226600 -0.000000000    -0.057276247 -0.167750711 -0.012719150
    -8.751073613  2.980613300  0.096598986    -0.114552495  0.000000000 -0.025438300

 POSITION                                       TOTAL-FORCE (eV/Angst)
 -----------------------------------------------------------------------------------
     -6.09141     -1.48739     -2.15855        -0.000762     -0.000552      0.001049
     -6.78175     -0.00000      0.07382         0.000191      0.000000      0.000596
     -4.37554     -1.49031      0.04830        -0.000000      0.000000     -0.000000
     -4.37554      1.49031      0.04830        -0.000000      0.000000     -0.000000
     -3.82987     -0.00000     -2.42900        -0.000370     -0.000000     -0.002097
     -3.73646     -2.98061     -2.80948         0.000370      0.000000      0.002097
     -1.47492     -1.49322     -3.07993         0.000762      0.000552     -0.001049
     -1.47492     -4.46800     -3.07993         0.000762     -0.000552     -0.001049
     -6.09141      1.48739     -2.15855        -0.000762      0.000552      0.001049
     -5.70187     -2.98061     -4.53265        -0.000938     -0.000000      0.001558
     -0.78458     -2.98061     -5.31231        -0.000191     -0.000000     -0.000596
     -1.86446     -0.00000     -0.70583         0.000938      0.000000     -0.001558
     -2.15485     -0.00000     -2.34892        -0.000085      0.000000      0.004186
     -5.41148     -2.98061     -2.88956         0.000085     -0.000000     -0.004186
     -2.34751     -2.98061     -4.40837        -0.001117     -0.000000      0.002923
     -5.21882     -0.00000     -0.83011         0.001117      0.000000     -0.002923
     -0.00000     -2.98061     -0.00000        -0.000000     -0.000000     -0.000000
      0.00000      0.00000      0.00000        -0.000000      0.000000     -0.000000
      0.59237     -4.45310     -2.66754         0.000000      0.001324      0.000000
      0.59237     -1.50812     -2.66754        -0.000000     -0.001324     -0.000000
 -----------------------------------------------------------------------------------
    total drift:                                0.000000      0.000000     -0.000000
```

The levels, in eV, are:

```
on the mesh  k = -0.4000 0.0000 0.3333  highest filled 4.7417  lowest empty 5.8685
at an edge   k = -0.5000 0.0000 0.5000  highest filled 4.8388  lowest empty 5.8782
```

The gap is 5.8685 − 4.8388 = 1.0297 eV.

The stress that the unstrained cell keeps does work on any strain, which would favour one sign. So the strain energy is the energy less V₀ σ₀:ε, where ε is the whole strain of the relaxed cell. Together, the points are:

| misfit (%) | energy (meV/atom) | strain energy (meV/atom) | from the elastic tensor (meV/atom) | mean tension in the plane (GPa) | strain along the normal (%) | space group | gap (eV) |
| --- | --- | --- | --- | --- | --- | --- | --- |
| -3.0 | 13.36 | 13.23 | 11.90 | -5.656 | 1.70 | C2/m | 0.564 |
| -1.5 | 3.20 | 3.13 | 2.98 | -2.619 | 0.85 | C2/m | 0.706 |
| 0.0 | 0.00 | 0.00 | 0.00 | 0.000 | 0.00 | C2/m | 0.833 |
| 1.5 | 2.76 | 2.83 | 2.98 | 2.218 | -0.85 | C2/m | 0.946 |
| 3.0 | 10.69 | 10.82 | 11.90 | 4.078 | -1.71 | C2/m | 1.030 |

The elastic tensor gives this plane a biaxial modulus M of 159.2 GPa, an energy of M e² per volume, and a strain along the normal of -0.57 e. The strain energies depart from that as the response stops being linear.

A strain can split a band edge or change which band it is, so the gap's slope is given for each side, from the unstrained point and the nearest other. For each 1% by which the misfit rises it is +85 ± 5 meV when squeezed and +75 ± 10 meV when stretched. The error bar is the change when the further point is used instead.

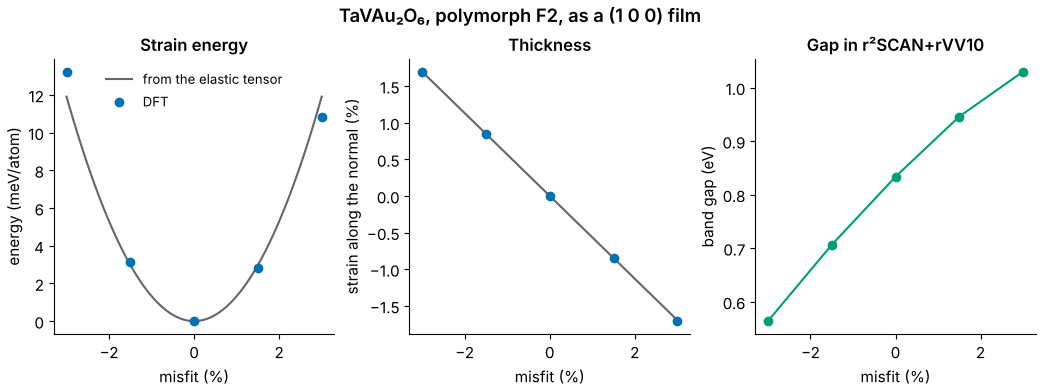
The strain energy of polymorph F2 when its (1 0 0) plane is stretched or squeezed equally in all directions (left), and its strain along the normal (middle) and its gap in DFT (right). The grey lines are what the elastic tensor predicts.

### How far to trust it

The error bars are those of the fits, and leave out the functional's error and the effect of temperature. These runs follow this polymorph alone, in its own cell and symmetry, so they would miss most transitions. These gaps are those of r²SCAN+rVV10, which are usually too small, so their changes mean more than their sizes.
